# Phonon polaritons: Cs5K5Rb6Tl5Au6Cl18F9, polymorph F1

The nominal charges in Cs5K5Rb6Tl5Au6Cl18F9 are Cs +1, K +1, Rb +1, Tl +1, Au +1, Cl -1 and F -1.

## Ordering F1-176 (P1)

It stands for 93% of the polymorph at 300 K. Its modes are its own, so what follows isn't averaged with other orderings.

The modes are from r²SCAN+rVV10, and the response to a field from r²SCAN, in our DFT code.

Light and a polar vibration of the same frequency mix into a phonon polariton. Its wave vector is k = 2πν√ε(ν), where ε(ν) is ε∞ plus each mode's S/(ν₀² − ν²). The strengths S follow from the Born charges and the modes, and are printed in the log of the infrared spectrum.

With ε∞ of 2.902, 2.885 and 2.865 along x, y and z, and without damping, these give the following. A dash marks a negative permittivity, at which no wave travels. Only the diagonal is used, which is approximate in a crystal of this low symmetry.

| cm⁻¹ | ε xx | ε yy | ε zz | k/2π along x, y, z's fields (cm⁻¹) |
| --- | --- | --- | --- | --- |
| 5.4 | 8.50 | 7.30 | 6.49 | 16 15 14 |
| 10.4 | 9.04 | 7.93 | 6.76 | 31 29 27 |
| 15.4 | 7.52 | -21.89 | 3.30 | 42 – 28 |
| 20.4 | 45.58 | 34.62 | 2.97 | 138 120 35 |
| 25.4 | 12.64 | 8.63 | 7.12 | 90 75 68 |
| 30.4 | -23.75 | 4.01 | 5.37 | – 61 70 |
| 35.4 | 4.61 | 5.01 | 3.42 | 76 79 65 |
| 40.4 | 3.84 | 6.13 | 5.89 | 79 100 98 |
| 45.4 | 6.19 | 4.77 | 5.06 | 113 99 102 |
| 50.4 | 20.08 | 6.95 | 9.18 | 226 133 153 |
| 55.4 | 5.98 | 6.14 | 3.27 | 135 137 100 |
| 60.4 | 5.88 | 3.69 | 42.06 | 146 116 392 |
| 65.4 | 0.89 | 4.72 | 4.08 | 62 142 132 |
| 70.4 | 5.63 | -0.16 | 3.84 | 167 – 138 |
| 75.4 | 10.55 | 4.37 | 8.78 | 245 158 223 |
| 80.4 | 17.11 | 10.81 | -0.10 | 333 264 – |
| 85.4 | 65.00 | 24.11 | -3.11 | 689 419 – |
| 90.4 | 6.06 | -12.86 | -12.59 | 223 – – |
| 95.4 | -1.38 | 4.36 | 4.66 | – 199 206 |
| 100.4 | 2.78 | 2.71 | 6.88 | 167 165 263 |
| 105.4 | 5.94 | 6.38 | 3.25 | 257 266 190 |
| 110.4 | 28.85 | 6.02 | -1.34 | 593 271 – |
| 115.4 | 5.32 | 11.38 | 8.02 | 266 389 327 |
| 120.4 | 17.55 | 4.07 | 4.67 | 504 243 260 |
| 125.4 | 9.54 | 3.62 | 2.40 | 387 239 194 |
| 130.4 | -0.35 | -0.45 | 7.12 | – – 348 |
| 135.4 | -0.72 | -3.59 | -1.48 | – – – |
| 140.4 | 8.48 | 1.61 | 1.27 | 409 178 158 |
| 145.4 | 3.70 | 4.30 | 0.91 | 280 301 139 |
| 150.4 | -13.29 | 2.11 | 1.61 | – 218 191 |
| 155.4 | -0.88 | 0.83 | -0.17 | – 142 – |
| 160.4 | 4.19 | 4.20 | 0.76 | 328 329 140 |
| 165.4 | -42.72 | -160.45 | 1.93 | – – 230 |
| 170.4 | -5.69 | 5.80 | 3.48 | – 410 318 |
| 175.4 | -6.73 | 0.53 | 5.28 | – 127 403 |
| 180.4 | 1.21 | 2.36 | 4.28 | 199 277 373 |
| 185.4 | 3.36 | 7.12 | 9.88 | 340 495 583 |
| 190.4 | -2.80 | -11.96 | -16.64 | – – – |
| 195.4 | -1.55 | 0.24 | 0.10 | – 95 60 |
| 200.4 | 1.36 | 2.42 | 2.26 | 234 312 301 |
| 205.4 | 2.71 | 14.50 | 3.48 | 338 782 383 |
| 210.4 | 1.81 | 1.72 | 2.11 | 283 276 306 |
| 215.4 | 2.43 | 3.35 | 3.74 | 336 394 417 |
| 220.4 | 3.71 | 8.82 | 5.02 | 425 655 494 |
| 225.4 | 3.83 | -1.38 | 7.20 | 441 – 605 |
| 230.4 | -1.53 | 1.77 | 4.31 | – 307 478 |
| 235.4 | 1.92 | -0.41 | -3.65 | 326 – – |
| 240.4 | 3.57 | 2.30 | 13.12 | 454 364 871 |
| 245.4 | 2.23 | 3.00 | -10.30 | 366 425 – |
| 250.4 | -2.64 | -1.68 | -6.18 | – – – |
| 255.4 | 1.32 | 2.07 | -1.45 | 294 368 – |
| 260.4 | 2.04 | 3.21 | -0.15 | 372 466 – |
| 265.4 | 2.71 | 6.14 | 0.72 | 437 657 225 |
| 270.4 | 9.67 | 30.36 | 8.54 | 841 1490 790 |
| 275.4 | -3.43 | -6.08 | -1.44 | – – – |
| 280.4 | 1.94 | 0.67 | 0.96 | 390 229 275 |
| 285.4 | 2.62 | 1.55 | 1.34 | 462 355 331 |
| 290.4 | 3.45 | 2.23 | 1.62 | 540 433 369 |
| 295.4 | 7.07 | 4.07 | 1.91 | 785 596 409 |
| 300.4 | -0.65 | 1.11 | 2.10 | – 316 435 |
| 305.4 | 2.51 | 2.46 | 1.97 | 484 479 429 |
| 310.4 | 0.54 | 1.33 | -1.68 | 228 358 – |
| 315.4 | 2.10 | 2.12 | 2.57 | 457 459 506 |
| 320.4 | 2.33 | 2.63 | 2.79 | 489 519 535 |
| 325.4 | -0.88 | -1.87 | 2.87 | – – 552 |
| 330.4 | 3.57 | 2.87 | 24.56 | 625 559 1637 |
| 335.4 | 4.52 | 8.98 | 2.21 | 713 1005 498 |
| 340.4 | 1.29 | 1.57 | 2.14 | 387 426 497 |
| 345.4 | 1.88 | 2.44 | 3.19 | 474 539 617 |
| 350.4 | 1.32 | 7.77 | 5.59 | 402 977 829 |
| 355.4 | 1.78 | 0.70 | 0.28 | 474 297 188 |
| 360.4 | 1.94 | 1.43 | 1.19 | 502 431 393 |
| 365.4 | 2.03 | 1.69 | 1.51 | 521 475 450 |
| 370.4 | 2.10 | 1.84 | 1.69 | 536 502 482 |
| 375.4 | 2.15 | 1.94 | 1.81 | 550 522 506 |
| 380.4 | 2.19 | 2.01 | 1.90 | 563 540 525 |
| 385.4 | 2.23 | 2.07 | 1.97 | 576 555 542 |
| 390.4 | 2.27 | 2.12 | 2.03 | 588 569 557 |
| 395.4 | 2.30 | 2.17 | 2.08 | 599 582 571 |
| 400.4 | 2.32 | 2.20 | 2.12 | 610 594 584 |
| 405.4 | 2.35 | 2.24 | 2.16 | 621 606 596 |
| 410.4 | 2.37 | 2.27 | 2.20 | 632 618 608 |
| 415.4 | 2.39 | 2.29 | 2.23 | 642 629 620 |
| 420.4 | 2.41 | 2.32 | 2.25 | 653 640 631 |
| 425.4 | 2.43 | 2.34 | 2.28 | 663 651 642 |
| 430.4 | 2.44 | 2.36 | 2.30 | 673 662 653 |
| 435.4 | 2.46 | 2.38 | 2.32 | 683 672 663 |
| 440.4 | 2.47 | 2.40 | 2.34 | 693 682 674 |
| 445.4 | 2.49 | 2.42 | 2.36 | 703 692 684 |

Where some of the whole tensor's principal values are negative and others positive the crystal is hyperbolic, and guides light on cones. These are the ranges over which the number of negative values stays the same, leaving out those narrower than 3 cm⁻¹:

| From (cm⁻¹) | To (cm⁻¹) | Signs |
| --- | --- | --- |
| 169 | 172 | one principal value negative |
| 190 | 194 | two negative |
| 195 | 198 | one principal value negative |
| 223 | 228 | one principal value negative |
| 234 | 237 | one principal value negative |
| 243 | 249 | one principal value negative |
| 249 | 253 | two negative |
| 253 | 262 | one principal value negative |
| 271 | 275 | one principal value negative |
| 275 | 279 | one principal value negative |
| 298 | 303 | one principal value negative |
| 351 | 357 | one principal value negative |

A flat face binds a surface polariton near where ε rises through −1, and a small sphere resonates where it rises through −2. Taking each axis as if it were isotropic, and leaving out crossings that lie within 1 cm⁻¹ of a mode with strength along that axis:

| Axis | ε = −1 (cm⁻¹) | ε = −2 (cm⁻¹) |
| --- | --- | --- |
| x | 87, 174, 191, 196, 231, 251, 276, 300 | 87, 152, 191, 195, 230, 251, 300 |
| y | 167, 207, 226, 235, 251, 269, 272, 277, 299, 353 | 167, 174, 193, 207, 225, 250, 272, 276, 298, 353 |
| z | 236, 248, 257, 353 | 236, 248, 254, 353 |

With a break of under 0.5 cm⁻¹ taken as none, the widest band in which ε is under −1 is 149.8–152.8 cm⁻¹ along x, 189.2–194.0 cm⁻¹ along y and 249.2–256.8 cm⁻¹ along z. Such a band can end within 1 cm⁻¹ of a mode, and so at a crossing that the table leaves out.

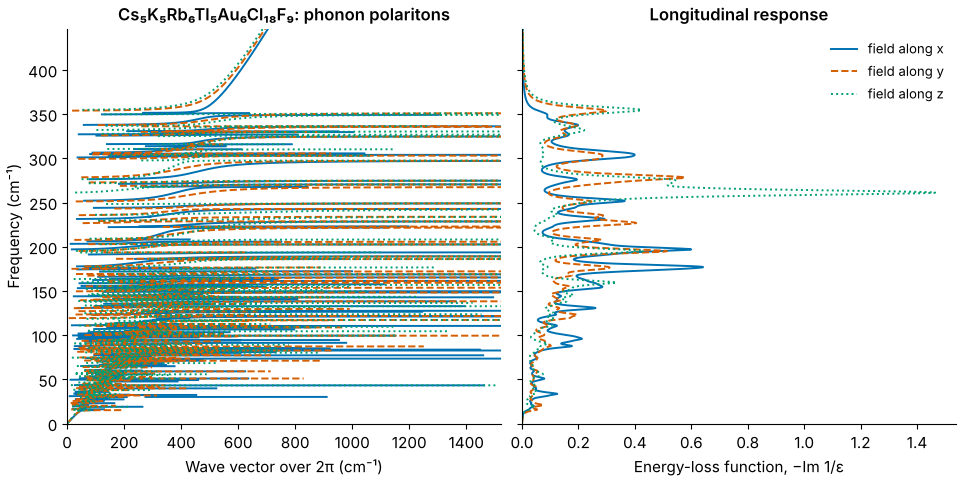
Left: the dispersion of light in ordering F1-176 (P1), without damping, for a field along each Cartesian axis. No wave travels where a curve is missing. Right: the energy-loss function with the assumed widths, which peaks at the longitudinal frequencies.

The widest ranges over which it is hyperbolic without a break, on a grid with steps of 0.07 cm⁻¹, are 243–262, 169–179 and 351–357 cm⁻¹.
